# The orderings of Be6Si2SeCl24 on framework F1

The nominal charges in Be6Si2SeCl24 are Be +2, Si +4, Se +4 and Cl -1. This lists ways in which its elements can be arranged on one framework, each relaxed, atoms and cell together. These energies come from a learned interatomic potential, not from DFT, and are for static structures at zero pressure.

Framework F1 was taken from state S1. In its cell of 33 atoms, Si and Se share sites, which gives 3 arrangements. With the shared sites taken as alike it has space group P1, and 1 symmetry operations map the cell on itself. Symmetry leaves 3 distinct ones, and all were relaxed.

The mean cell, in Å and degrees: a 5.949, b 12.447, c 12.499, α 69.7, β 71.2, γ 76.8
Its other atoms, in fractional coordinates:
Be 0.277 0.956 0.048
Be 0.719 0.448 0.560
Be 0.566 0.615 0.389
Be 0.793 0.105 0.940
Be 0.879 0.276 0.725
Be 0.415 0.782 0.220
Cl 0.967 0.968 0.006
Cl 0.781 0.464 0.385
Cl 0.044 0.312 0.119
Cl 0.451 0.092 0.946
Cl 0.027 0.620 0.062
Cl 0.599 0.127 0.203
Cl 0.471 0.442 0.103
Cl 0.198 0.932 0.227
Cl 0.277 0.635 0.329
Cl 0.058 0.127 0.714
Cl 0.442 0.977 0.480
Cl 0.704 0.761 0.280
Cl 0.965 0.130 0.416
Cl 0.947 0.793 0.534
Cl 0.381 0.258 0.408
Cl 0.505 0.600 0.562
Cl 0.568 0.308 0.673
Cl 0.480 0.802 0.046
Cl 0.740 0.659 0.807
Cl 0.016 0.425 0.614
Cl 0.659 0.942 0.722
Cl 0.284 0.487 0.871
Cl 0.156 0.806 0.772
Cl 0.819 0.264 0.898
The shared sites:
1 0.172 0.470 0.048
2 0.318 0.124 0.367
3 0.905 0.801 0.699

Each line gives the elements on the shared sites in that order, the space group before relaxing if it isn't P1, the number of arrangements that symmetry makes the same as this one, the relaxed volume in Å³/atom, and the energy in meV per atom above the lowest state of Be6Si2SeCl24 that the search found. 

Se Si Si, ×1, 25.04, +21.8
Si Se Si, ×1, 23.64, 0.0
Si Si Se, ×1, 25.12, +18.1

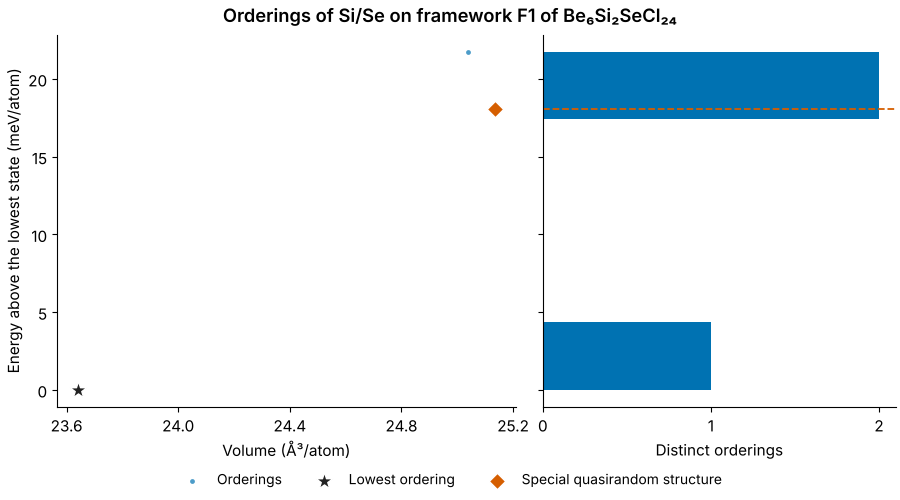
The 3 distinct orderings of Si/Se in the 33-atom cell of framework F1 lie from 0.0 to +21.8 meV/atom once relaxed. The special quasirandom structure lies at +18.1. The mean over all arrangements is +13.3.
